# Growing a film: the amorphous limit and substrates: Ta4Se3O19, polymorph S1

The nominal charges in Ta4Se3O19 are Ta +5, Se +6 and O -2.

Five copies of S1, of 104 atoms each, were melted in the learned potential at 3200 K, which is superheated and no melting point, and held there for 8 ps. Each liquid was relaxed as it stood, and also cooled from 2400 to 640 K at 55 K/ps and then relaxed.

To melt it, the crystal was expanded and heated in steps. The slowest element's mean square displacement in each step, as the median of the five, and then in each held liquid over its second half:
```
1200 K  0.75 Å²
1600 K  0.62 Å²
2000 K  0.96 Å²
2500 K  1.80 Å²
3200 K  5.45 Å²
in the liquids: 8.4 11.8 12.3 9.0 13.7 Å²
```

Energies in meV/atom at 0 K. Strongest Bragg peak (S1 has 0.47; above 0.5 not counted as a glass, a test that a recrystallised sample would pass here). Share of the nominal anions bonded to another one.
```
melt  quench   E - E(S1)  V/V(S1)  Bragg peak  paired anions
   1  at once     +165.5     1.17        0.12           0.18  not fully relaxed
   2  at once     +135.3     1.13        0.11           0.16  not fully relaxed
   3  at once     +130.3     1.12        0.15           0.18
   4  at once     +196.5     1.12        0.10           0.13
   5  at once     +125.1     1.12        0.17           0.16  not fully relaxed
   1  cooled       +96.5     1.26        0.11           0.16
   2  cooled       +83.6     1.27        0.14           0.16
   3  cooled       +83.2     1.28        0.15           0.16
   4  cooled       +94.3     1.22        0.22           0.13
   5  cooled      +118.1     1.30        0.12           0.16
at once: 5 glasses, lowest +125.1, mean +150.5, standard deviation 30.1
cooled: 5 glasses, lowest +83.2, mean +95.1, standard deviation 14.2
```

The samples are small and were cooled in picoseconds, so a real amorphous film would lie lower, and the limit is an upper bound. The standard deviation is between melts, and leaves out the error of the potential. Only lattices were compared, with nothing calculated of the interface or of reactions at it. Matches in large cells often arise by chance. The glasses have more bonds between anions than the crystal, so they aren't quite the same compound in another arrangement.

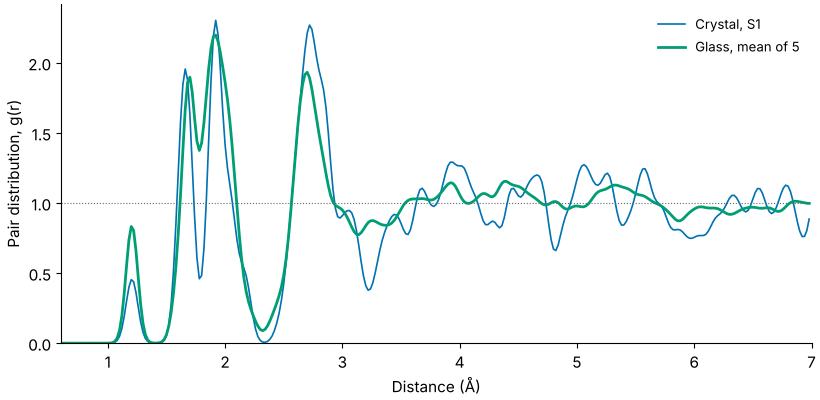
The pair distribution of all atoms in S1 and in the cooled glasses, broadened by 0.05 Å.

Each close polymorph's matches follow. Planes are indexed in the conventional cell on the first line, and a positive strain stretches the film.

```
S1: P1, a b c 7.092 7.117 8.221, angles 74.6 88.9 63.6, from DFT
substrate  face        film plane  cells, film:substrate  area (Å²)  film's strains (%)
InP        (1 1 1)     (0 1 0)                       1:4       60.0  +2.47 +0.47
AlN        (0 0 0 1)   (0 1 0)                      2:14      116.6  +1.00 -0.97
Al2O3      (0 0 0 1)   (0 1 0)                       2:6      117.2  +1.26 -0.72
MgF2       (1 1 0)     (0 1 0)                       2:6      118.1  +1.39 -0.07
SiC        (0 0 0 1)   (0 1 0)                      2:14      114.6  +0.11 -1.85
TiO2       (1 1 0)     (0 1 0)                       2:6      114.8  +0.45 -2.01
substrates that match: 7 of 29, the first 6 shown
```

```
S3: P1, a b c 7.149 7.225 8.223, angles 87.9 74.0 62.0, from DFT
substrate  face        film plane  cells, film:substrate  area (Å²)  film's strains (%)
InP        (1 1 1)     (0 0 1)                       1:3       45.0  +1.47 -2.75
MgF2       (1 1 0)     (1 0 0)                       2:6      118.1  +0.33 -0.83
Al2O3      (0 0 0 1)   (1 0 0)                       2:6      117.2  +1.36 -2.61
AlN        (0 0 0 1)   (1 0 0)                      2:14      116.6  +1.11 -2.85
Ge         (1 1 1)     (0 1 0)                       2:8      110.7  +0.87 -2.87
TiO2       (1 1 0)     (1 0 0)                       2:6      114.8  -0.47 -2.89
substrates that match: 7 of 29, the first 6 shown
```

```
S2: P1, a b c 7.154 9.709 10.750, angles 77.1 83.6 79.9, from DFT
substrates that match: 0 of 29
```

```
S5: P1, a b c 7.158 9.365 12.138, angles 69.8 74.6 69.9, from DFT
substrate  face        film plane  cells, film:substrate  area (Å²)  film's strains (%)
InP        (1 1 1)     (0 1 1)                       1:6       90.0  +0.72 -0.25
Pt         (1 1 1)     (0 1 1)                      1:14       93.6  +2.68 +1.69
MgO        (0 0 1)     (1 0 0)                      1:12      105.2  +1.32 -2.74
substrates that match: 3 of 29
```

```
S10: P1, a b c 7.451 9.947 9.972, angles 92.8 90.1 90.4, from DFT
substrate  face        film plane  cells, film:substrate  area (Å²)  film's strains (%)
Pt         (1 1 1)     (0 0 1)                      1:11       73.5  +2.08 -2.83
MgO        (1 1 0)     (0 1 0)                       1:6       74.4  +2.84 -2.68
substrates that match: 2 of 29
```

```
S11: P1, a b c 7.766 9.628 9.638, angles 95.7 90.3 90.5, from DFT
substrate  face        film plane  cells, film:substrate  area (Å²)  film's strains (%)
CaF2       (1 1 1)     (0 1 -1)                      1:8      101.5  +2.64 -1.50
Cu         (1 1 1)     (0 1 -1)                     1:18       98.8  +1.28 -2.80
BaF2       (1 1 1)     (0 1 -1)                      1:6       98.8  +1.25 -2.83
Au         (1 1 1)     (0 1 -1)                     1:14      102.1  +2.92 -1.23
MgO        (0 0 1)     (1 -1 0)                     1:13      113.9  -0.83 -2.88
substrates that match: 5 of 29
```

```
S19: P1, a b c 7.679 9.736 9.746, angles 95.7 90.4 90.3, from DFT
substrate  face        film plane  cells, film:substrate  area (Å²)  film's strains (%)
CaF2       (1 1 1)     (0 1 -1)                      1:8      101.5  +1.50 -0.43
Cu         (1 1 1)     (0 1 -1)                     1:18       98.8  +0.16 -1.75
BaF2       (1 1 1)     (0 1 -1)                      1:6       98.8  +0.14 -1.77
Au         (1 1 1)     (0 1 -1)                     1:14      102.1  +1.79 -0.15
Si         (1 1 1)     (0 1 -1)                      1:8      102.3  +1.91 -0.03
GaP        (1 1 1)     (0 1 -1)                      1:8      102.5  +2.00 +0.06
substrates that match: 6 of 29
```

```
S28: P1, a b c 7.540 9.752 10.061, angles 93.1 90.3 90.7, from DFT
substrate  face        film plane  cells, film:substrate  area (Å²)  film's strains (%)
GaP        (1 1 1)     (0 1 -1)                      1:8      102.5  +2.10 -2.32
Si         (1 1 1)     (0 1 -1)                      1:8      102.3  +2.02 -2.40
Au         (1 1 1)     (0 1 -1)                     1:14      102.1  +1.89 -2.52
CaF2       (1 1 1)     (0 1 -1)                      1:8      101.5  +1.61 -2.79
Pt         (1 1 1)     (1 0 0)                      1:15      100.2  +2.94 -0.60
substrates that match: 5 of 29
```

```
S38: P1, a b c 5.381 8.339 8.813, angles 86.9 74.5 82.2, from DFT
substrate  face        film plane  cells, film:substrate  area (Å²)  film's strains (%)
MgO        (1 1 0)     (1 0 1)                       1:6       74.4  +1.17 -2.19
SiC        (0 0 0 1)   (0 0 1)                      2:11       90.0  +2.74 -1.46
Cu         (1 1 1)     (0 1 0)                      2:17       93.3  +2.12 -0.01
substrates that match: 3 of 29
```

```
S4: P1, a b c 6.902 8.014 8.166, angles 62.2 70.7 84.2, from DFT
substrate  face        film plane  cells, film:substrate  area (Å²)  film's strains (%)
AlN        (0 0 0 1)   (1 0 0)                       1:7       58.3  +2.83 -2.02
SiC        (0 0 0 1)   (1 0 0)                       1:7       57.3  +1.92 -2.89
LiF        (0 0 1)     (1 1 1)                       1:9       71.2  +1.33 +0.94
Al2O3      (1 1 -2 0)  (0 1 0)                       2:3      106.6  +1.17 -0.92
SrTiO3     (0 0 1)     (0 1 0)                       2:7      106.3  +1.82 -1.85
Cu         (1 1 1)     (0 0 1)                      2:20      109.8  +1.81 -2.00
substrates that match: 11 of 29, the first 6 shown
```

```
S6: P1, a b c 6.963 7.915 8.021, angles 63.9 71.8 84.6, from DFT
substrate  face        film plane  cells, film:substrate  area (Å²)  film's strains (%)
LiF        (0 0 1)     (1 1 1)                       1:9       71.2  +1.15 -0.13
Cu         (1 1 1)     (0 0 1)                      2:20      109.8  +0.82 -0.76
SrTiO3     (0 0 1)     (0 1 0)                       2:7      106.3  +1.50 -1.30
Al2O3      (1 1 -2 0)  (0 1 0)                       2:3      106.6  +1.56 -1.06
NaCl       (0 0 1)     (0 1 0)                       2:7      107.9  +2.23 -0.58
GaP        (0 0 1)     (0 1 0)                       2:7      103.5  +0.17 -2.59
substrates that match: 8 of 29, the first 6 shown
```

Those substrates' conventional cells, in Å, as relaxed in r²SCAN+rVV10:
```
InP      F-43m     5.887 5.887 5.887
AlN      P6_3mc    3.101 3.101 4.969
Al2O3    R-3c      4.750 4.750 12.962
MgF2     P4_2/mnm  4.595 4.595 3.030
SiC      P6_3mc    3.074 3.074 10.063
TiO2     P4_2/mnm  4.583 4.583 2.951
Ge       Fd-3m     5.654 5.654 5.654
Pt       Fm-3m     3.929 3.929 3.929
MgO      Fm-3m     4.187 4.187 4.187
CaF2     Fm-3m     5.413 5.413 5.413
Cu       Fm-3m     3.561 3.561 3.561
BaF2     Fm-3m     6.166 6.166 6.166
Au       Fm-3m     4.103 4.103 4.103
Si       Fd-3m     5.434 5.434 5.434
GaP      F-43m     5.439 5.439 5.439
LiF      Fm-3m     3.977 3.977 3.977
SrTiO3   Pm-3m     3.897 3.897 3.897
NaCl     Fm-3m     5.551 5.551 5.551
```
